# Thermal expansion and heat capacity: Zr2Si3Se9O, polymorph S1

The nominal charges in Zr2Si3Se9O are Zr +4, Si +4, Se -2 and O -2.

The phonons here are calculated in the learned interatomic potential that was used for the structure search.

A harmonic crystal doesn't expand. A real one does because its frequencies change with strain, so that straining it can lower the phonons' free energy at the cost of some elastic energy. Two routes are taken. The first expands to first order about the static structure, which gives every direction. The second finds the least of the free energy over several volumes, which also gives the bulk modulus against temperature, but it keeps the static shape of the cell at each volume. Neither includes the change of frequency that the phonons' own amplitudes bring.

## Polymorph S1

The structure (Cm, 45 atoms) was taken from DFT and relaxed again in the learned potential, since phonons need a structure at rest in the forces that are used. Its volume went from 25.991 to 25.439 Å³ per atom, a change of −2.1%, and the furthest that an atom moved within the cell was 0.052 Å. The conventional cell is then a = 29.905, b = 3.541 and c = 21.627 Å, with α = 90.0°, β = 91.3° and γ = 90.0°.

The force constants come from moving each of the 45 atoms of the primitive cell by ±0.02 Å along three axes, in a supercell of 1260 atoms. On a mesh of 22×6×4 wave vectors, which avoids Γ, the frequencies reach 33.00 THz and average 6.87 THz. The lowest is 0.11 THz, so none is imaginary.

The mesh's modes are spread as follows, per atom of the crystal. Each mode is divided among the elements by their shares of its kinetic energy.

| Frequency (THz) | All | O | Si | Se | Zr |
| --- | --- | --- | --- | --- | --- |
| 0.00 to 1.10 | 0.0647 | 0.0010 | 0.0056 | 0.0481 | 0.0101 |
| 1.10 to 2.20 | 0.2901 | 0.0076 | 0.0155 | 0.2329 | 0.0340 |
| 2.20 to 3.30 | 0.4136 | 0.0108 | 0.0299 | 0.2997 | 0.0731 |
| 3.30 to 4.40 | 0.4234 | 0.0088 | 0.0290 | 0.3493 | 0.0363 |
| 4.40 to 5.50 | 0.4596 | 0.0047 | 0.0187 | 0.3999 | 0.0362 |
| 5.50 to 6.60 | 0.2699 | 0.0139 | 0.0042 | 0.1758 | 0.0759 |
| 6.60 to 7.70 | 0.2819 | 0.0345 | 0.0023 | 0.1565 | 0.0886 |
| 7.70 to 8.80 | 0.0636 | 0.0011 | 0.0007 | 0.0191 | 0.0427 |
| 8.80 to 9.90 | 0.1333 | 0.0485 | 0.0388 | 0.0456 | 0.0004 |
| 9.90 to 11.00 | 0.0042 | 0.0000 | 0.0033 | 0.0009 | 0.0000 |
| 11.00 to 12.10 | 0.0702 | 0.0003 | 0.0554 | 0.0142 | 0.0003 |
| 12.10 to 13.20 | 0.2000 | 0.0021 | 0.1618 | 0.0344 | 0.0017 |
| 13.20 to 14.30 | 0.1290 | 0.0024 | 0.1118 | 0.0145 | 0.0003 |
| 14.30 to 15.40 | 0.0513 | 0.0017 | 0.0427 | 0.0068 | 0.0002 |
| 15.40 to 16.50 | 0.0120 | 0.0003 | 0.0101 | 0.0016 | 0.0000 |
| 19.80 to 20.90 | 0.0667 | 0.0096 | 0.0564 | 0.0007 | 0.0000 |
| 30.81 to 31.91 | 0.0404 | 0.0322 | 0.0082 | 0.0000 | 0.0000 |
| 31.91 to 33.01 | 0.0263 | 0.0206 | 0.0056 | 0.0000 | 0.0000 |

### Heat capacity and entropy

With x = hν/kT, a mode adds k·x²eˣ/(eˣ − 1)² to the heat capacity, k[x/(eˣ − 1) − ln(1 − e⁻ˣ)] to the entropy, and hν/2 + kT ln(1 − e⁻ˣ) to the free energy. These are averaged over the mesh, and given per atom. The mean square frequency is 79.02 THz², which corresponds to a Debye temperature of (h/k)·√(5⟨ν²⟩/3) = 551 K.

| T (K) | Free energy (meV) | Energy (meV) | Entropy (k) | Cv (k) | Cv (J/(g K)) |
| --- | --- | --- | --- | --- | --- |
| 0 | 42.61 | 42.61 | 0.0000 | 0.0000 | 0.0000 |
| 30 | 42.46 | 42.92 | 0.1763 | 0.3632 | 0.0456 |
| 40 | 42.26 | 43.33 | 0.3114 | 0.5884 | 0.0739 |
| 50 | 41.92 | 43.93 | 0.4670 | 0.8126 | 0.1020 |
| 75 | 40.46 | 46.23 | 0.8919 | 1.2937 | 0.1624 |
| 100 | 38.08 | 49.42 | 1.3153 | 1.6484 | 0.2069 |
| 125 | 34.81 | 53.26 | 1.7126 | 1.9091 | 0.2397 |
| 150 | 30.72 | 57.60 | 2.0788 | 2.1045 | 0.2642 |
| 200 | 20.34 | 67.28 | 2.7237 | 2.3697 | 0.2975 |
| 250 | 7.39 | 77.87 | 3.2716 | 2.5348 | 0.3182 |
| 300 | −7.75 | 89.05 | 3.7440 | 2.6437 | 0.3319 |
| 350 | −24.79 | 100.61 | 4.1575 | 2.7192 | 0.3414 |
| 400 | −43.51 | 112.45 | 4.5244 | 2.7735 | 0.3482 |
| 450 | −63.72 | 124.49 | 4.8535 | 2.8139 | 0.3533 |
| 500 | −85.28 | 136.68 | 5.1516 | 2.8446 | 0.3571 |
| 600 | −131.99 | 161.39 | 5.6743 | 2.8874 | 0.3625 |
| 700 | −182.86 | 186.40 | 6.1216 | 2.9149 | 0.3659 |
| 800 | −237.34 | 211.60 | 6.5122 | 2.9336 | 0.3683 |
| 900 | −294.97 | 236.94 | 6.8585 | 2.9468 | 0.3699 |
| 1000 | −355.44 | 262.38 | 7.1695 | 2.9565 | 0.3712 |

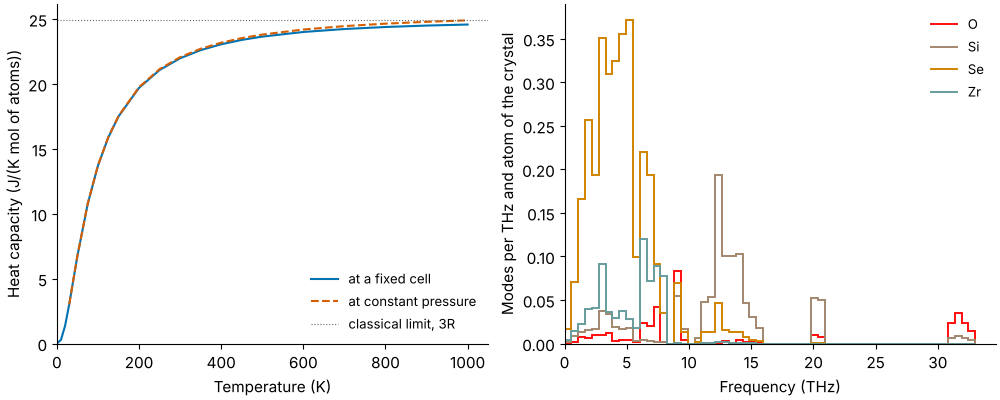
The lattice's heat capacity in S1 (left), and the density of the phonons from which it comes, divided among the elements by their shares of each mode's kinetic energy (right).

### Stiffness

The cell was strained by ±0.6% in each of the six Voigt directions, with shears as engineering strains, and its atoms were relaxed each time. x, y and z are the Cartesian axes in which the conventional cell's unit vectors are a = (−1.000, 0.000, 0.000), b = (0.000, 1.000, 0.000), c = (0.023, 0.000, −1.000). Stresses are in GPa, and positive in tension.

| Strain | xx | yy | zz | yz | xz | xy | Energy (meV/atom) | Largest shift (Å) |
| --- | --- | --- | --- | --- | --- | --- | --- | --- |
| +xx | 0.128 | 0.049 | 0.068 | 0.000 | −0.013 | 0.000 | 0.066 | 0.027 |
| −xx | −0.144 | −0.054 | −0.073 | 0.000 | 0.015 | 0.000 | 0.070 | 0.027 |
| +yy | 0.051 | 0.819 | 0.046 | 0.000 | −0.002 | 0.000 | 0.395 | 0.012 |
| −yy | −0.052 | −0.845 | −0.048 | 0.000 | 0.002 | 0.000 | 0.403 | 0.010 |
| +zz | 0.067 | 0.044 | 0.119 | 0.000 | −0.010 | 0.000 | 0.061 | 0.043 |
| −zz | −0.075 | −0.050 | −0.136 | 0.000 | 0.012 | 0.000 | 0.067 | 0.042 |
| +yz | −0.002 | 0.001 | −0.003 | 0.073 | 0.000 | −0.003 | 0.038 | 0.034 |
| −yz | −0.002 | 0.001 | −0.003 | −0.073 | 0.000 | 0.003 | 0.038 | 0.034 |
| +xz | −0.014 | −0.003 | −0.011 | 0.000 | 0.046 | 0.000 | 0.025 | 0.026 |
| −xz | 0.013 | 0.002 | 0.009 | 0.000 | −0.049 | 0.000 | 0.026 | 0.025 |
| +xy | −0.002 | 0.001 | −0.001 | −0.003 | 0.000 | 0.051 | 0.028 | 0.024 |
| −xy | −0.002 | 0.001 | −0.001 | 0.003 | 0.000 | −0.051 | 0.028 | 0.024 |

Each column of the stiffness is the difference between two such stresses over 0.012. So C₁₁ = (0.128 − (−0.144))/0.012 = 22.7 GPa. Making the matrix symmetric and giving it the relaxed structure's symmetry changes no entry by more than 0.1 GPa.

| C (GPa) | xx | yy | zz | yz | xz | xy |
| --- | --- | --- | --- | --- | --- | --- |
| xx | 22.7 | 8.5 | 11.8 | 0.0 | −2.3 | 0.0 |
| yy | 8.5 | 138.6 | 7.9 | 0.0 | −0.4 | 0.0 |
| zz | 11.8 | 7.9 | 21.2 | 0.0 | −1.7 | 0.0 |
| yz | 0.0 | 0.0 | 0.0 | 12.2 | 0.0 | −0.4 |
| xz | −2.3 | −0.4 | −1.7 | 0.0 | 7.9 | 0.0 |
| xy | 0.0 | 0.0 | 0.0 | −0.4 | 0.0 | 8.6 |

Its least eigenvalue is 7.6 GPa, so it resists every strain. Its inverse is the compliance S, and one over the sum of S's upper left nine entries is the static bulk modulus under even pressure, 15.8 GPa.

### Grüneisen parameters

The force constants were calculated again in each of the twelve strained cells. A mode with eigenvector e and angular frequency ω then has γᵢ = −⟨e|∂D/∂εᵢ|e⟩/(2ω²) = −∂ln ω/∂εᵢ, where D is the dynamical matrix, and its volume parameter is the mean of γ along x, y and z. The optical modes at Γ are these. Each tensor is given the relaxed structure's symmetry, since a supercell can have less. Modes within 0.005 THz share their mean. No separate long-range electric term is added to the phonons, so the splitting of longitudinal from transverse optical modes is missing at Γ and rough near it.

| Mode | THz | Mostly | γ xx | γ yy | γ zz | γ volume |
| --- | --- | --- | --- | --- | --- | --- |
| 4 | 0.39 | Se 79% | 2.65 | 2.35 | 1.73 | 2.25 |
| 5 | 0.59 | Se 74% | 4.98 | 2.35 | 3.07 | 3.46 |
| 6 | 0.60 | Se 71% | 6.25 | 0.82 | 3.17 | 3.41 |
| 7 | 0.64 | Se 71% | 5.04 | 1.02 | 4.82 | 3.63 |
| 8 | 0.75 | Se 76% | 5.45 | 2.77 | 4.96 | 4.39 |
| 9 | 0.79 | Se 71% | 4.81 | 1.86 | 3.44 | 3.37 |
| 10 | 0.86 | Se 77% | 6.97 | 2.00 | 1.08 | 3.35 |
| 11 | 1.01 | Se 64% | 2.73 | −11.87 | 0.91 | −2.74 |
| 12 | 1.03 | Se 73% | 5.19 | 2.11 | 2.50 | 3.26 |
| 13 | 1.13 | Se 66% | 2.27 | −7.03 | 1.60 | −1.05 |
| 14 | 1.14 | Se 84% | 1.98 | 0.88 | 2.01 | 1.62 |
| 15 | 1.15 | Se 80% | 4.41 | 2.17 | 3.24 | 3.27 |
| 16 | 1.16 | Se 65% | 2.67 | −7.86 | 1.79 | −1.13 |
| 17 | 1.20 | Se 79% | 4.40 | 2.21 | 2.66 | 3.09 |
| 18 | 1.31 | Se 86% | 2.82 | 0.84 | −1.15 | 0.84 |
| 19 | 1.81 | Se 79% | 0.24 | 0.66 | 0.75 | 0.55 |
| 20 | 1.87 | Se 78% | 0.47 | 0.60 | 1.53 | 0.86 |
| 21 | 1.90 | Se 71% | 2.24 | −7.07 | 0.46 | −1.46 |
| 22 | 1.97 | Se 78% | 0.79 | −2.71 | 1.29 | −0.21 |
| 23 | 1.97 | Se 69% | 0.79 | −2.71 | 1.29 | −0.21 |
| 24 | 2.01 | Se 73% | 0.42 | −1.84 | 0.58 | −0.28 |
| 25 | 2.02 | Se 79% | 0.57 | 0.24 | 0.51 | 0.44 |
| 26 | 2.04 | Se 88% | 0.61 | −2.37 | 0.76 | −0.33 |
| 27 | 2.04 | Se 75% | 0.61 | −2.37 | 0.76 | −0.33 |
| 28 | 2.05 | Se 78% | 0.74 | −2.41 | 0.44 | −0.41 |
| 29 | 2.10 | Se 87% | 1.65 | −6.40 | 1.51 | −1.08 |
| 30 | 2.17 | Se 76% | 1.35 | 0.61 | 1.88 | 1.28 |
| 31 | 2.31 | Se 83% | 1.14 | −1.96 | 0.64 | −0.06 |
| 32 | 2.34 | Se 82% | 0.91 | −2.81 | 1.01 | −0.30 |
| 33 | 2.45 | Se 89% | 1.60 | −1.76 | 2.48 | 0.77 |
| 34 | 2.73 | Se 76% | −0.09 | −0.47 | 0.20 | −0.12 |
| 35 | 2.77 | Se 86% | 0.18 | −0.05 | 0.08 | 0.07 |
| 36 | 2.77 | Se 75% | 0.18 | −0.05 | 0.08 | 0.07 |
| 37 | 2.82 | Se 85% | 0.25 | 0.02 | 0.24 | 0.17 |
| 38 | 2.84 | Se 75% | 0.25 | −0.53 | 0.37 | 0.03 |
| 39 | 2.85 | Se 87% | 0.47 | 0.29 | 0.54 | 0.43 |
| 40 | 2.95 | Se 79% | 0.33 | 0.45 | 0.31 | 0.36 |
| 41 | 3.01 | Se 74% | 0.38 | 0.33 | 0.28 | 0.33 |
| 42 | 3.03 | Se 74% | 0.46 | 0.34 | 0.29 | 0.36 |
| 43 | 3.05 | Se 72% | 0.36 | −3.11 | 0.09 | −0.88 |
| 44 | 3.07 | Se 72% | 0.34 | −3.60 | 0.45 | −0.94 |
| 45 | 3.11 | Se 74% | 0.14 | −3.63 | 0.74 | −0.91 |
| 46 | 3.18 | Se 71% | 0.05 | 0.26 | 0.07 | 0.13 |
| 47 | 3.18 | Se 72% | 0.31 | 0.27 | 0.32 | 0.30 |
| 48 | 3.31 | Se 74% | 0.73 | 0.34 | 0.68 | 0.58 |
| 49 | 3.45 | Se 84% | 0.15 | 0.40 | 0.10 | 0.22 |
| 50 | 3.49 | Se 81% | 0.30 | 0.46 | 0.26 | 0.34 |
| 51 | 3.52 | Se 83% | 0.38 | 0.50 | 0.31 | 0.40 |
| 52 | 3.72 | Se 77% | 0.19 | −0.33 | 0.24 | 0.03 |
| 53 | 3.72 | Se 98% | 0.19 | −0.33 | 0.24 | 0.03 |
| 54 | 3.75 | Se 98% | 0.20 | −0.59 | 0.27 | −0.04 |
| 55 | 3.78 | Se 77% | 0.17 | 0.27 | 0.22 | 0.22 |
| 56 | 3.78 | Se 98% | 0.30 | −0.49 | 0.41 | 0.07 |
| 57 | 3.80 | Se 78% | 0.10 | 0.20 | 0.17 | 0.16 |
| 58 | 4.06 | Se 99% | 0.50 | −0.97 | 0.11 | −0.12 |
| 59 | 4.07 | Se 99% | 0.38 | −1.05 | 0.22 | −0.15 |
| 60 | 4.09 | Se 85% | 0.12 | 0.35 | 0.07 | 0.18 |
| 61 | 4.15 | Se 84% | 0.14 | 0.45 | 0.25 | 0.28 |
| 62 | 4.18 | Se 83% | 0.22 | 0.48 | 0.41 | 0.37 |
| 63 | 4.23 | Se 97% | 0.50 | −0.26 | 0.69 | 0.31 |
| 64 | 4.60 | Se 81% | 0.12 | 0.12 | −0.01 | 0.08 |
| 65 | 4.63 | Se 83% | 0.16 | 0.26 | 0.16 | 0.19 |
| 66 | 4.66 | Se 84% | 0.07 | 0.24 | 0.20 | 0.17 |
| 67 | 4.68 | Se 54% | 0.57 | −0.26 | 0.55 | 0.29 |
| 68 | 4.72 | Se 52% | 0.74 | −1.06 | 0.25 | −0.02 |
| 69 | 4.82 | Se 97% | 0.32 | 0.33 | 0.06 | 0.24 |
| 70 | 4.86 | Se 97% | 0.60 | 0.44 | 0.23 | 0.42 |
| 71 | 4.88 | Se 53% | 0.56 | −0.97 | 0.82 | 0.14 |
| 72 | 5.01 | Se 92% | 0.37 | 0.64 | 0.34 | 0.45 |
| 73 | 5.05 | Se 93% | 0.06 | 0.37 | 0.23 | 0.22 |
| 74 | 5.08 | Se 92% | 0.31 | 0.31 | 0.11 | 0.24 |
| 75 | 5.16 | Se 93% | 0.50 | 0.35 | 0.54 | 0.46 |
| 76 | 5.22 | Zr 52% | 0.52 | −1.39 | 0.45 | −0.14 |
| 77 | 5.26 | Zr 52% | 0.36 | −1.80 | 0.33 | −0.37 |
| 78 | 5.39 | Zr 53% | 0.45 | −1.31 | 0.86 | 0.00 |
| 79 | 5.67 | Se 96% | 0.22 | 0.73 | 0.18 | 0.37 |
| 80 | 5.69 | Se 95% | 0.24 | 0.78 | 0.20 | 0.41 |
| 81 | 5.73 | Se 94% | 0.29 | 0.75 | 0.36 | 0.46 |
| 82 | 6.25 | Se 89% | 0.10 | 0.82 | 0.09 | 0.33 |
| 83 | 6.27 | Se 88% | 0.07 | 0.77 | 0.12 | 0.32 |
| 84 | 6.31 | Se 90% | 0.14 | 0.83 | 0.20 | 0.39 |
| 85 | 6.35 | O 83% | −0.12 | −0.78 | −0.09 | −0.33 |
| 86 | 6.36 | O 83% | −0.23 | −0.73 | 0.02 | −0.31 |
| 87 | 6.44 | O 84% | 0.10 | −0.65 | 0.12 | −0.15 |
| 88 | 6.69 | Zr 54% | −0.12 | 0.56 | 0.22 | 0.22 |
| 89 | 6.78 | Zr 54% | 0.30 | 0.65 | 0.09 | 0.35 |
| 90 | 6.81 | Zr 53% | 0.23 | 0.78 | 0.36 | 0.46 |
| 91 | 7.05 | Se 85% | 0.12 | 0.46 | 0.08 | 0.22 |
| 92 | 7.08 | Se 88% | 0.09 | 0.45 | 0.07 | 0.21 |
| 93 | 7.09 | Se 96% | 0.09 | 0.41 | 0.17 | 0.22 |
| 94 | 7.20 | Se 57% | 0.17 | 0.31 | 0.02 | 0.17 |
| 95 | 7.25 | Se 55% | 0.18 | 0.35 | 0.10 | 0.21 |
| 96 | 7.31 | Zr 57% | 0.19 | −0.29 | 0.22 | 0.04 |
| 97 | 7.57 | Zr 55% | 0.16 | 0.30 | 0.01 | 0.16 |
| 98 | 7.65 | Zr 58% | 0.12 | 0.02 | 0.24 | 0.13 |
| 99 | 7.75 | Zr 58% | 0.31 | 0.54 | 0.34 | 0.39 |
| 100 | 7.85 | Zr 54% | 0.07 | 0.84 | 0.18 | 0.36 |
| 101 | 7.91 | Zr 55% | 0.06 | 0.65 | 0.11 | 0.27 |
| 102 | 7.97 | Zr 53% | 0.19 | 0.80 | 0.34 | 0.44 |
| 103 | 9.06 | O 58% | −0.03 | 0.06 | 0.11 | 0.04 |
| 104 | 9.07 | O 59% | 0.05 | 0.01 | 0.12 | 0.06 |
| 105 | 9.18 | O 57% | 0.24 | 0.11 | 0.25 | 0.20 |
| 106 | 9.45 | Si 49% | 0.02 | 0.64 | 0.16 | 0.27 |
| 107 | 9.47 | Si 49% | −0.02 | 0.72 | 0.13 | 0.28 |
| 108 | 9.57 | Si 48% | 0.25 | 0.72 | 0.27 | 0.42 |
| 109 | 10.84 | Si 78% | 0.02 | 1.67 | 0.06 | 0.58 |
| 110 | 10.89 | Si 78% | −0.06 | 1.57 | 0.04 | 0.52 |
| 111 | 11.11 | Si 78% | 0.15 | 1.62 | 0.36 | 0.71 |
| 112 | 11.24 | Si 78% | 0.17 | 1.60 | −0.02 | 0.58 |
| 113 | 11.28 | Si 78% | 0.18 | 1.61 | 0.07 | 0.62 |
| 114 | 11.35 | Si 78% | 0.09 | 1.57 | 0.03 | 0.56 |
| 115 | 11.37 | Si 77% | 0.12 | 1.53 | 0.16 | 0.60 |
| 116 | 11.38 | Si 77% | 0.07 | 1.50 | 0.13 | 0.56 |
| 117 | 11.47 | Si 77% | 0.25 | 1.60 | 0.35 | 0.74 |
| 118 | 12.43 | Si 75% | −0.01 | 0.07 | 0.02 | 0.03 |
| 119 | 12.50 | Si 75% | −0.05 | −0.06 | 0.05 | −0.02 |
| 120 | 12.53 | Si 74% | 0.06 | 0.04 | 0.11 | 0.07 |
| 121 | 14.44 | Si 84% | 0.05 | 0.73 | 0.02 | 0.27 |
| 122 | 14.51 | Si 84% | 0.08 | 0.70 | 0.04 | 0.27 |
| 123 | 14.56 | Si 84% | 0.11 | 0.72 | 0.05 | 0.29 |
| 124 | 15.14 | Si 81% | 0.04 | 0.60 | 0.01 | 0.22 |
| 125 | 15.30 | Si 82% | −0.02 | 0.53 | 0.02 | 0.18 |
| 126 | 15.47 | Si 82% | 0.06 | 0.27 | −0.04 | 0.09 |
| 127 | 15.64 | Si 85% | 0.02 | 0.72 | 0.01 | 0.25 |
| 128 | 15.69 | Si 85% | 0.02 | 0.55 | 0.05 | 0.21 |
| 129 | 15.72 | Si 84% | −0.01 | 0.54 | 0.02 | 0.18 |
| 130 | 20.62 | Si 86% | 0.11 | 0.24 | 0.06 | 0.14 |
| 131 | 20.67 | Si 85% | 0.10 | 0.21 | 0.03 | 0.12 |
| 132 | 20.69 | Si 86% | 0.10 | 0.23 | 0.17 | 0.17 |
| 133 | 32.38 | O 78% | −0.09 | 0.11 | −0.16 | −0.04 |
| 134 | 32.65 | O 78% | 0.09 | 0.17 | −0.07 | 0.06 |
| 135 | 32.92 | O 78% | 0.11 | 0.21 | −0.01 | 0.11 |

Over the whole mesh, with the branches numbered by frequency at each wave vector:

| Branch | Range (THz) | Mean γ | Its standard deviation | Heat capacity at 300 K (k) | Mostly |
| --- | --- | --- | --- | --- | --- |
| 1 | 0.11 to 1.58 | 0.57 | 1.37 | 0.997 | Se 79% |
| 2 | 0.19 to 1.63 | 0.85 | 1.02 | 0.997 | Se 80% |
| 3 | 0.37 to 1.68 | 1.19 | 0.82 | 0.997 | Se 81% |
| 4 | 0.41 to 1.97 | 0.82 | 1.01 | 0.995 | Se 84% |
| 5 | 0.54 to 2.08 | 0.81 | 1.24 | 0.995 | Se 83% |
| 6 | 0.56 to 2.12 | 1.05 | 1.10 | 0.995 | Se 82% |
| 7 | 0.63 to 2.24 | 1.13 | 1.05 | 0.994 | Se 82% |
| 8 | 0.69 to 2.25 | 1.11 | 1.14 | 0.994 | Se 82% |
| 9 | 0.72 to 2.29 | 1.15 | 1.01 | 0.994 | Se 82% |
| 10 | 0.78 to 2.58 | 0.79 | 1.06 | 0.993 | Se 78% |
| 11 | 0.97 to 2.61 | 0.88 | 0.84 | 0.992 | Se 77% |
| 12 | 1.01 to 2.69 | 0.80 | 0.67 | 0.992 | Se 78% |
| 13 | 1.12 to 2.76 | 0.40 | 0.56 | 0.991 | Se 72% |
| 14 | 1.14 to 2.76 | 0.64 | 0.62 | 0.991 | Se 74% |
| 15 | 1.18 to 2.83 | 0.52 | 0.38 | 0.990 | Se 72% |
| 16 | 1.21 to 2.85 | 0.34 | 0.33 | 0.989 | Se 71% |
| 17 | 1.24 to 2.87 | 0.41 | 0.24 | 0.989 | Se 71% |
| 18 | 1.32 to 2.89 | 0.48 | 0.27 | 0.989 | Se 71% |
| 19 | 1.80 to 2.95 | 0.32 | 0.26 | 0.987 | Se 68% |
| 20 | 1.85 to 2.98 | 0.40 | 0.28 | 0.987 | Se 69% |
| 21 | 1.91 to 2.99 | 0.44 | 0.17 | 0.987 | Se 69% |
| 22 | 1.96 to 3.01 | 0.31 | 0.26 | 0.985 | Se 65% |
| 23 | 1.98 to 3.02 | 0.37 | 0.23 | 0.985 | Se 66% |
| 24 | 2.01 to 3.05 | 0.46 | 0.23 | 0.985 | Se 67% |
| 25 | 2.04 to 3.11 | 0.28 | 0.32 | 0.983 | Se 71% |
| 26 | 2.06 to 3.13 | 0.30 | 0.37 | 0.983 | Se 70% |
| 27 | 2.11 to 3.15 | 0.38 | 0.29 | 0.983 | Se 71% |
| 28 | 2.12 to 3.40 | 0.24 | 0.33 | 0.981 | Se 78% |
| 29 | 2.15 to 3.41 | 0.32 | 0.18 | 0.980 | Se 78% |
| 30 | 2.18 to 3.44 | 0.39 | 0.20 | 0.980 | Se 78% |
| 31 | 2.36 to 3.46 | 0.28 | 0.16 | 0.979 | Se 77% |
| 32 | 2.40 to 3.48 | 0.27 | 0.19 | 0.979 | Se 77% |
| 33 | 2.50 to 3.52 | 0.40 | 0.11 | 0.978 | Se 77% |
| 34 | 2.71 to 3.56 | 0.35 | 0.13 | 0.977 | Se 76% |
| 35 | 2.77 to 3.59 | 0.43 | 0.13 | 0.977 | Se 76% |
| 36 | 2.79 to 3.60 | 0.48 | 0.16 | 0.977 | Se 77% |
| 37 | 2.82 to 4.06 | 0.33 | 0.13 | 0.973 | Se 84% |
| 38 | 2.84 to 4.10 | 0.34 | 0.12 | 0.973 | Se 83% |
| 39 | 2.88 to 4.12 | 0.39 | 0.14 | 0.972 | Se 83% |
| 40 | 2.95 to 4.15 | 0.44 | 0.14 | 0.971 | Se 81% |
| 41 | 2.99 to 4.19 | 0.47 | 0.13 | 0.971 | Se 79% |
| 42 | 3.01 to 4.20 | 0.51 | 0.15 | 0.971 | Se 78% |
| 43 | 3.10 to 4.25 | 0.35 | 0.33 | 0.970 | Se 83% |
| 44 | 3.13 to 4.25 | 0.42 | 0.33 | 0.969 | Se 83% |
| 45 | 3.15 to 4.31 | 0.48 | 0.33 | 0.969 | Se 82% |
| 46 | 3.18 to 4.33 | 0.43 | 0.28 | 0.968 | Se 83% |
| 47 | 3.19 to 4.36 | 0.49 | 0.32 | 0.967 | Se 82% |
| 48 | 3.28 to 4.37 | 0.64 | 0.21 | 0.967 | Se 84% |
| 49 | 3.45 to 4.51 | 0.41 | 0.22 | 0.965 | Se 86% |
| 50 | 3.49 to 4.53 | 0.46 | 0.19 | 0.964 | Se 86% |
| 51 | 3.50 to 4.59 | 0.42 | 0.21 | 0.964 | Se 86% |
| 52 | 3.68 to 4.62 | 0.43 | 0.22 | 0.962 | Se 85% |
| 53 | 3.72 to 4.65 | 0.40 | 0.19 | 0.961 | Se 88% |
| 54 | 3.74 to 4.66 | 0.43 | 0.21 | 0.961 | Se 87% |
| 55 | 3.76 to 4.75 | 0.35 | 0.14 | 0.959 | Se 86% |
| 56 | 3.78 to 4.78 | 0.39 | 0.16 | 0.959 | Se 86% |
| 57 | 3.80 to 4.81 | 0.38 | 0.13 | 0.958 | Se 87% |
| 58 | 4.06 to 5.00 | 0.32 | 0.17 | 0.956 | Se 87% |
| 59 | 4.07 to 5.07 | 0.40 | 0.22 | 0.955 | Se 88% |
| 60 | 4.10 to 5.09 | 0.40 | 0.21 | 0.955 | Se 87% |
| 61 | 4.14 to 5.10 | 0.32 | 0.14 | 0.953 | Se 88% |
| 62 | 4.18 to 5.11 | 0.38 | 0.14 | 0.952 | Se 87% |
| 63 | 4.25 to 5.15 | 0.39 | 0.12 | 0.951 | Se 89% |
| 64 | 4.59 to 5.21 | 0.34 | 0.14 | 0.950 | Se 87% |
| 65 | 4.62 to 5.24 | 0.38 | 0.12 | 0.949 | Se 87% |
| 66 | 4.65 to 5.26 | 0.42 | 0.12 | 0.948 | Se 88% |
| 67 | 4.71 to 5.34 | 0.32 | 0.09 | 0.947 | Se 88% |
| 68 | 4.76 to 5.36 | 0.35 | 0.13 | 0.946 | Se 88% |
| 69 | 4.81 to 5.36 | 0.38 | 0.12 | 0.946 | Se 88% |
| 70 | 4.86 to 5.41 | 0.40 | 0.11 | 0.945 | Se 91% |
| 71 | 4.90 to 5.42 | 0.37 | 0.13 | 0.944 | Se 87% |
| 72 | 5.00 to 5.44 | 0.47 | 0.05 | 0.943 | Se 92% |
| 73 | 5.05 to 5.54 | 0.36 | 0.08 | 0.941 | Se 87% |
| 74 | 5.06 to 5.58 | 0.41 | 0.07 | 0.940 | Se 87% |
| 75 | 5.14 to 5.62 | 0.46 | 0.07 | 0.939 | Se 87% |
| 76 | 5.28 to 6.11 | 0.30 | 0.18 | 0.929 | Se 66% |
| 77 | 5.34 to 6.23 | 0.38 | 0.25 | 0.928 | Se 76% |
| 78 | 5.46 to 6.25 | 0.40 | 0.14 | 0.927 | Se 72% |
| 79 | 5.66 to 6.34 | 0.33 | 0.15 | 0.923 | Se 63% |
| 80 | 5.69 to 6.38 | 0.36 | 0.17 | 0.922 | Se 63% |
| 81 | 5.73 to 6.41 | 0.43 | 0.17 | 0.921 | Se 59% |
| 82 | 6.18 to 6.46 | 0.38 | 0.10 | 0.919 | Se 60% |
| 83 | 6.22 to 6.50 | 0.42 | 0.15 | 0.918 | Se 57% |
| 84 | 6.24 to 6.54 | 0.38 | 0.11 | 0.917 | Se 61% |
| 85 | 6.37 to 6.64 | 0.28 | 0.23 | 0.915 | Se 54% |
| 86 | 6.39 to 6.68 | 0.32 | 0.26 | 0.914 | Se 51% |
| 87 | 6.47 to 6.71 | 0.30 | 0.22 | 0.912 | Se 51% |
| 88 | 6.53 to 6.85 | 0.34 | 0.19 | 0.911 | Se 55% |
| 89 | 6.66 to 6.88 | 0.53 | 0.28 | 0.908 | Se 54% |
| 90 | 6.75 to 6.96 | 0.50 | 0.25 | 0.906 | Se 64% |
| 91 | 6.85 to 7.06 | 0.29 | 0.08 | 0.903 | Se 87% |
| 92 | 6.87 to 7.08 | 0.29 | 0.06 | 0.903 | Se 90% |
| 93 | 6.92 to 7.10 | 0.41 | 0.18 | 0.901 | Se 81% |
| 94 | 7.02 to 7.63 | 0.22 | 0.06 | 0.893 | Se 48% |
| 95 | 7.05 to 7.66 | 0.22 | 0.08 | 0.893 | Se 45% |
| 96 | 7.18 to 7.68 | 0.26 | 0.13 | 0.891 | Se 40% |
| 97 | 7.23 to 7.89 | 0.42 | 0.22 | 0.887 | Zr 54% |
| 98 | 7.27 to 7.94 | 0.44 | 0.21 | 0.886 | Zr 56% |
| 99 | 7.29 to 7.96 | 0.49 | 0.15 | 0.885 | Zr 54% |
| 100 | 7.40 to 8.02 | 0.48 | 0.14 | 0.881 | Zr 63% |
| 101 | 7.47 to 8.04 | 0.47 | 0.15 | 0.880 | Zr 63% |
| 102 | 7.54 to 8.06 | 0.54 | 0.13 | 0.879 | Zr 62% |
| 103 | 8.89 to 9.06 | 0.03 | 0.01 | 0.845 | O 60% |
| 104 | 8.89 to 9.07 | 0.03 | 0.01 | 0.844 | O 61% |
| 105 | 9.02 to 9.18 | 0.19 | 0.00 | 0.841 | O 58% |
| 106 | 9.14 to 9.45 | 0.37 | 0.06 | 0.836 | Si 48% |
| 107 | 9.15 to 9.46 | 0.38 | 0.09 | 0.835 | Si 48% |
| 108 | 9.24 to 9.57 | 0.48 | 0.04 | 0.832 | Si 47% |
| 109 | 10.86 to 12.25 | 0.30 | 0.24 | 0.750 | Si 79% |
| 110 | 10.92 to 12.29 | 0.26 | 0.22 | 0.748 | Si 79% |
| 111 | 11.13 to 12.33 | 0.35 | 0.29 | 0.743 | Si 79% |
| 112 | 11.26 to 12.50 | 0.42 | 0.14 | 0.739 | Si 81% |
| 113 | 11.30 to 12.58 | 0.44 | 0.13 | 0.738 | Si 81% |
| 114 | 11.36 to 12.63 | 0.48 | 0.11 | 0.736 | Si 82% |
| 115 | 11.39 to 12.83 | 0.39 | 0.16 | 0.732 | Si 82% |
| 116 | 11.42 to 12.91 | 0.36 | 0.15 | 0.730 | Si 81% |
| 117 | 11.51 to 12.94 | 0.42 | 0.16 | 0.727 | Si 81% |
| 118 | 12.38 to 12.99 | 0.25 | 0.16 | 0.716 | Si 79% |
| 119 | 12.43 to 13.05 | 0.26 | 0.17 | 0.714 | Si 79% |
| 120 | 12.47 to 13.08 | 0.30 | 0.15 | 0.712 | Si 80% |
| 121 | 13.11 to 14.44 | 0.31 | 0.04 | 0.682 | Si 85% |
| 122 | 13.14 to 14.51 | 0.32 | 0.03 | 0.680 | Si 85% |
| 123 | 13.15 to 14.56 | 0.36 | 0.06 | 0.679 | Si 85% |
| 124 | 13.52 to 15.24 | 0.32 | 0.10 | 0.664 | Si 86% |
| 125 | 13.53 to 15.37 | 0.30 | 0.11 | 0.663 | Si 86% |
| 126 | 13.58 to 15.47 | 0.30 | 0.12 | 0.661 | Si 86% |
| 127 | 13.82 to 15.62 | 0.31 | 0.06 | 0.654 | Si 86% |
| 128 | 13.87 to 15.67 | 0.32 | 0.06 | 0.652 | Si 86% |
| 129 | 13.88 to 15.73 | 0.31 | 0.07 | 0.651 | Si 86% |
| 130 | 20.07 to 20.62 | 0.11 | 0.02 | 0.443 | Si 85% |
| 131 | 20.12 to 20.67 | 0.08 | 0.02 | 0.442 | Si 84% |
| 132 | 20.17 to 20.69 | 0.15 | 0.02 | 0.441 | Si 85% |
| 133 | 30.97 to 32.41 | −0.03 | 0.01 | 0.166 | O 79% |
| 134 | 31.23 to 32.71 | 0.09 | 0.02 | 0.162 | O 79% |
| 135 | 31.52 to 33.00 | 0.13 | 0.02 | 0.157 | O 79% |

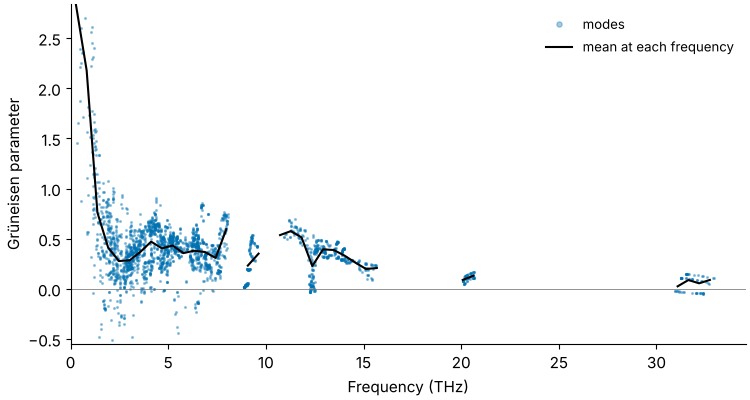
The volume Grüneisen parameters of 2,500 modes of S1 picked at random from the mesh, of which 31 lie outside the plot. A positive one softens as the crystal swells. Modes with a negative one hold 4.4% of the heat capacity at 300 K.

### Expansion to first order

Warming at a fixed cell builds up a thermal pressure, positive in compression, whose slope with temperature is Σ c·γᵢ/V over the modes, where c is a mode's heat capacity. Letting the cell yield turns that into α = S·Σ c·γ/V. At 300 K, Cv = 2.6437 k per atom and V = 25.439 Å³ per atom, so Cv/V = 1.4348 MPa/K.

| Direction | γ, weighted by heat capacity | Thermal pressure's slope (MPa/K) | α (10⁻⁶/K) |
| --- | --- | --- | --- |
| xx | 0.390 | 0.559 | 19.78 |
| yy | 0.598 | 0.858 | 4.52 |
| zz | 0.297 | 0.427 | 8.49 |
| yz | 0.000 | 0.000 | 0.00 |
| xz | 0.026 | 0.037 | 12.41 |
| xy | 0.000 | 0.000 | 0.00 |

The first three add up to a volume coefficient of 32.8×10⁻⁶/K, and the shears are engineering strains. The tensor's principal values are 4.5, 5.7, 22.5×10⁻⁶/K. Zero-point motion alone swells the static cell by 0.31% in volume. The heat capacity at constant pressure adds T·V·α·C·α, which is 0.0105 k per atom at 300 K.

| T (K) | γ = αBV/Cv | α along a (10⁻⁶/K) | along b | along c | α volume | Volume over the static one (%) | Cp (J/(K mol of atoms)) |
| --- | --- | --- | --- | --- | --- | --- | --- |
| 30 | 1.013 | 11.92 | −0.43 | 0.89 | 12.60 | 0.329 | 3.021 |
| 40 | 0.783 | 14.00 | −0.24 | 1.79 | 15.79 | 0.343 | 4.895 |
| 50 | 0.661 | 15.40 | 0.09 | 2.64 | 18.40 | 0.360 | 6.762 |
| 75 | 0.522 | 17.42 | 1.06 | 4.39 | 23.15 | 0.413 | 10.768 |
| 100 | 0.463 | 18.40 | 1.89 | 5.59 | 26.17 | 0.475 | 13.725 |
| 125 | 0.431 | 18.92 | 2.56 | 6.41 | 28.17 | 0.543 | 15.900 |
| 150 | 0.410 | 19.21 | 3.07 | 6.97 | 29.54 | 0.615 | 17.533 |
| 200 | 0.385 | 19.52 | 3.79 | 7.64 | 31.24 | 0.767 | 19.755 |
| 250 | 0.371 | 19.68 | 4.23 | 8.01 | 32.20 | 0.926 | 21.145 |
| 300 | 0.362 | 19.78 | 4.52 | 8.21 | 32.79 | 1.089 | 22.068 |
| 350 | 0.356 | 19.85 | 4.71 | 8.34 | 33.18 | 1.254 | 22.713 |
| 400 | 0.352 | 19.91 | 4.84 | 8.41 | 33.44 | 1.420 | 23.182 |
| 450 | 0.349 | 19.95 | 4.94 | 8.47 | 33.63 | 1.588 | 23.535 |
| 500 | 0.347 | 19.99 | 5.01 | 8.50 | 33.78 | 1.756 | 23.807 |
| 600 | 0.343 | 20.04 | 5.11 | 8.54 | 33.97 | 2.095 | 24.197 |
| 700 | 0.341 | 20.08 | 5.17 | 8.56 | 34.09 | 2.436 | 24.459 |
| 800 | 0.340 | 20.11 | 5.21 | 8.57 | 34.17 | 2.777 | 24.648 |
| 900 | 0.339 | 20.13 | 5.24 | 8.58 | 34.22 | 3.119 | 24.791 |
| 1000 | 0.338 | 20.14 | 5.26 | 8.59 | 34.26 | 3.461 | 24.905 |

Under 30 K the mesh is too coarse for the few modes that count.

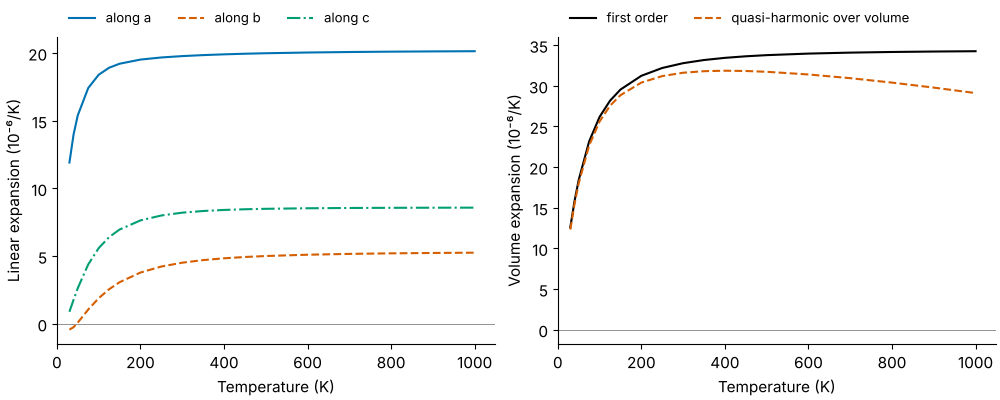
The coefficients of thermal expansion of S1, along the conventional cell's axes to first order (left) and of its volume (right). The quasi-harmonic curve ends where its least free energy leaves the volumes in the fit, or at 1,000 K.

### The quasi-harmonic approximation over volume

At each of these volumes the cell's shape and the atoms were relaxed in the static potential, and the phonons were calculated again. Energies are in meV per atom, the static one being measured from the static minimum.

| Change (%) | Volume (Å³/atom) | Static energy | Static pressure (GPa) | Lowest mode (THz) | Mean (THz) | Phonons' free energy at 0 K | 300 K | 600 K | 900 K | In the fit |
| --- | --- | --- | --- | --- | --- | --- | --- | --- | --- | --- |
| −3.5 | 24.549 | 1.79 | 0.693 | 0.13 | 6.921 | 42.94 | −6.68 | −129.95 | −291.93 | yes |
| −2.0 | 24.930 | 0.55 | 0.361 | 0.13 | 6.896 | 42.78 | −7.16 | −130.87 | −293.31 | yes |
| −1.0 | 25.185 | 0.13 | 0.169 | 0.12 | 6.881 | 42.69 | −7.46 | −131.45 | −294.17 | yes |
| 0.0 | 25.439 | 0.00 | 0.000 | 0.11 | 6.868 | 42.61 | −7.75 | −131.99 | −294.97 | yes |
| 1.0 | 25.693 | 0.12 | −0.148 | 0.10 | 6.856 | 42.53 | −8.01 | −132.51 | −295.74 | yes |
| 2.0 | 25.948 | 0.46 | −0.276 | 0.10 | 6.846 | 42.47 | −8.25 | −132.96 | −296.41 | yes |
| 3.5 | 26.329 | 1.31 | −0.433 | 0.09 | 6.833 | 42.39 | −8.58 | −133.60 | −297.36 | yes |
| 5.0 | 26.711 | 2.49 | −0.552 | 0.06 | 6.823 | 42.32 | −8.85 | −134.12 | −298.14 | yes |
| 7.0 | 27.220 | 4.42 | −0.651 | 0.04i | 6.814 | 42.27 | −9.13 | −134.67 | −298.95 | no |
| 9.5 | 27.856 | 6.70 | −0.258 | 0.19i | 6.850 | 42.50 | −8.32 | −133.10 | −296.60 | no |

Modes that are imaginary or under 0.1 THz are left out of the sums, and take their entropy with them. So the fit uses the longest run of volumes round the static one in which a real lowest mode keeps a third of its frequency, the share that is left out changes by under 0.05%, the cell relaxed, and the results lie on smooth curves.

The static energy is fitted by a third-order Birch–Murnaghan curve, which gives the calculated pressures within 0.01 GPa, and the phonons' free energy by a parabola, which misses it at 300 K by at most 0.006 meV per atom. Their sum F is least at the equilibrium volume. There B = V·∂²F/∂V², α = (∂s/∂V)/B with s the entropy, and Cp = Cv + T·V·B·α².

| T (K) | Volume (Å³/atom) | B (GPa) | α volume (10⁻⁶/K) | The same to first order | Cp (J/(K mol of atoms)) |
| --- | --- | --- | --- | --- | --- |
| 0 | 25.5173 | 15.7 | 0.0 | 0.0 | 0.000 |
| 50 | 25.5297 | 15.6 | 18.0 | 18.4 | 6.771 |
| 75 | 25.5427 | 15.6 | 22.7 | 23.1 | 10.777 |
| 100 | 25.5584 | 15.5 | 25.6 | 26.2 | 13.732 |
| 125 | 25.5751 | 15.5 | 27.5 | 28.2 | 15.906 |
| 150 | 25.5935 | 15.4 | 28.8 | 29.5 | 17.537 |
| 200 | 25.6314 | 15.3 | 30.4 | 31.2 | 19.755 |
| 250 | 25.6708 | 15.1 | 31.2 | 32.2 | 21.140 |
| 300 | 25.7114 | 15.0 | 31.6 | 32.8 | 22.057 |
| 350 | 25.7519 | 14.9 | 31.8 | 33.2 | 22.696 |
| 400 | 25.7930 | 14.8 | 31.9 | 33.4 | 23.159 |
| 450 | 25.8341 | 14.7 | 31.8 | 33.6 | 23.505 |
| 500 | 25.8752 | 14.6 | 31.7 | 33.8 | 23.770 |
| 600 | 25.9573 | 14.4 | 31.4 | 34.0 | 24.144 |
| 700 | 26.0384 | 14.3 | 30.9 | 34.1 | 24.389 |
| 800 | 26.1184 | 14.2 | 30.4 | 34.2 | 24.558 |
| 900 | 26.1968 | 14.1 | 29.8 | 34.2 | 24.680 |
| 1000 | 26.2741 | 14.0 | 29.1 | 34.3 | 24.771 |

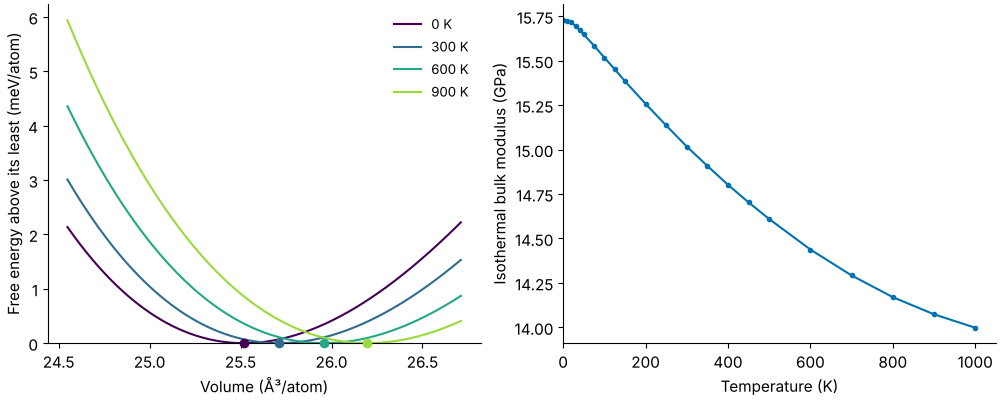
The fitted quasi-harmonic free energy of S1 against volume, each curve measured from its own lowest value, with a dot on each minimum that lies inside the range (left). The bulk modulus is the curvature at the minimum (right).

### Error bars

The first-order calculation was repeated with a supercell of 540 atoms, a mesh of 16×4×2 and strains of ±1.0%. Its lowest mode is 0.19 THz. At 300 K the two runs give the following.

| Run | α along a (10⁻⁶/K) | along b | along c | α volume | γ = αBV/Cv | Static B (GPa) | Cp (J/(K mol of atoms)) | Entropy (J/(K mol of atoms)) |
| --- | --- | --- | --- | --- | --- | --- | --- | --- |
| Main | 19.78 | 4.52 | 8.21 | 32.79 | 0.36 | 15.84 | 22.07 | 31.13 |
| Repeated | 19.39 | 4.36 | 8.75 | 32.74 | 0.36 | 15.89 | 22.07 | 31.13 |

The fit over volume was repeated without an outer volume.

| Fit | B (GPa) | α volume (10⁻⁶/K) |
| --- | --- | --- |
| All volumes | 15.02 | 31.61 |
| Without the smallest | 15.08 | 31.59 |
| Without the largest | 15.00 | 31.87 |

The potential was tested against r²SCAN+rVV10 in a cell of 45 atoms of S1, at rest and with every atom moved at random by about 0.06 Å along each axis, one way and then the opposite way. The part of the forces that changes sign is harmonic, and the part that keeps its sign is anharmonic.

| Part | DFT's rms force (eV/Å) | The potential's over DFT's, by least squares | Rms miss |
| --- | --- | --- | --- |
| Harmonic | 1.1376 | 1.01 | 2% |
| Anharmonic | 0.3453 | 1.02 | 3% |

Scaling each set of constants to match DFT gives a further row. The expansion goes as the cubic constants over the square of the harmonic ones, γ as their plain ratio, B as the harmonic ones, and the entropy as −1.5R times their logarithm.

| Value | Source | Arithmetic | Change |
| --- | --- | --- | --- |
| Volume expansion, first order (10⁻⁶/K) | supercell, mesh and strain | 32.74 − 32.79 | −0.05 |
| Volume expansion, first order (10⁻⁶/K) | the two theories | 31.61 − 32.79 | −1.18 |
| Volume expansion, first order (10⁻⁶/K) | the potential against DFT | 32.79 × (1.01²/1.02 − 1) | 0.00 |
| Volume expansion, quasi-harmonic over volume (10⁻⁶/K) | the two theories | 32.79 − 31.61 | 1.18 |
| Volume expansion, quasi-harmonic over volume (10⁻⁶/K) | the fit's range | 31.87 − 31.61 | 0.26 |
| Volume expansion, quasi-harmonic over volume (10⁻⁶/K) | the potential against DFT | 31.61 × (1.01²/1.02 − 1) | 0.00 |
| Grüneisen parameter, αBV/Cv | supercell, mesh and strain | 0.36 − 0.36 | 0.00 |
| Grüneisen parameter, αBV/Cv | the two theories | −1.18 × 0.0110, which is BV/Cv in 10⁶ K | −0.01 |
| Grüneisen parameter, αBV/Cv | the potential against DFT | 0.36 × (1.01/1.02 − 1) | 0.00 |
| Cp (J/(K mol of atoms)) | supercell, mesh and strain | 22.07 − 22.07 | 0.00 |
| Cp (J/(K mol of atoms)) | the expansion's bar | 2 × 1.18/32.79 × 0.09, which is Cp − Cv | 0.01 |
| Vibrational entropy (J/(K mol of atoms)) | supercell, mesh and strain | 31.13 − 31.13 | 0.00 |
| Vibrational entropy (J/(K mol of atoms)) | the potential against DFT | 1.5R × ln 1.01 | 0.12 |
| Static bulk modulus (GPa) | supercell, mesh and strain | 15.89 − 15.84 | 0.05 |
| Static bulk modulus (GPa) | the potential against DFT | 15.84 × (1/1.01 − 1) | −0.16 |
| Bulk modulus, quasi-harmonic over volume (GPa) | the fit's range | 15.08 − 15.02 | 0.06 |
| Bulk modulus, quasi-harmonic over volume (GPa) | the potential against DFT | 15.02 × (1/1.01 − 1) | −0.15 |

A value's bar is the root of the sum of the squares of its changes, and at least one in the last place that is printed.

## The polymorph's values

| At 300 K | Value | Error bar | The bar covers |
| --- | --- | --- | --- |
| Volume expansion, first order (10⁻⁶/K) | 32.8 | ±1.2 | supercell, mesh and strain; the two theories; the potential against DFT |
| Volume expansion, quasi-harmonic over volume (10⁻⁶/K) | 31.6 | ±1.2 | the two theories; the fit's range; the potential against DFT |
| Grüneisen parameter, αBV/Cv | 0.36 | ±0.01 | supercell, mesh and strain; the two theories; the potential against DFT |
| Cp (J/(K mol of atoms)) | 22.07 | ±0.01 | supercell, mesh and strain; the expansion's bar |
| Vibrational entropy (J/(K mol of atoms)) | 31.13 | ±0.12 | supercell, mesh and strain; the potential against DFT |
| Static bulk modulus (GPa) | 15.8 | ±0.2 | supercell, mesh and strain; the potential against DFT |
| Bulk modulus, quasi-harmonic over volume (GPa) | 15.0 | ±0.2 | the fit's range; the potential against DFT |
| Cp (J/(g K)) | 0.333 | ±0.001 | supercell, mesh and strain; the expansion's bar |
| Debye temperature of the hot limit, from the mean square frequency (K) | 551 | not calculated | nothing |

The linear expansion of S1 at 300 K, to first order and in 10⁻⁶/K, is:

| Run | Along a | Along b | Along c | Least principal value | Middle | Greatest |
| --- | --- | --- | --- | --- | --- | --- |
| Main | 19.8 | 4.5 | 8.2 | 4.5 | 5.7 | 22.5 |
| Repeated with other settings | 19.4 | 4.4 | 8.7 | 4.4 | 6.6 | 21.8 |

No bar covers anharmonicity beyond the quasi-harmonic level or the functional's error. The test against DFT enters only as overall ratios of the forces in a fixed cell, and strains nothing, so the potential's error can be far over these bars, most of all in the bulk modulus. No separate long-range electric term is added to the phonons, so the splitting of longitudinal from transverse optical modes is missing at Γ and rough near it. Values above room temperature assume that the phase survives.
